# Photoelasticity: AlAg10B5Se6S8, polymorph F1

The nominal charges in AlAg10B5Se6S8 are Al +3, Ag +1, B +3, Se -2 and S -2.

## Ordering F1-1 (P1)

It stands for 94% of the polymorph at 300 K. Its modes are its own, so what follows isn't averaged with other orderings.

The modes are from r²SCAN+rVV10, and the response to a field from r²SCAN, in our DFT code.

A strain changes the refractive indices. The photoelastic tensor p is the slope of the inverse of ε∞ against the strain.

The relaxed cell was strained in each of the six ways, in both senses, with the atoms held at their fractional places. The stress in GPa, positive in tension, and the forces in eV/Å are from r²SCAN+rVV10 on a mesh of 5×5×4 k-points. ε∞ is from r²SCAN on a mesh of 4×4×3. That was only the starting mesh: at a gap of 1.24 eV our DFT code was left to choose the final one, which needn't settle ε∞ itself, and a finer start needn't end on a finer mesh. Shears are engineering strains, and tensors are listed as xx, yy, zz, yz, xz and xy. Our DFT code returned:

```
strain xx +1%
stress 1.1414 0.3869 0.4983 -0.0062 0.0362 -0.0477
ε∞ 6.954636 7.269794 7.460774 -0.211571 0.382948 -0.000625
B1 -0.04322 -0.04576 -0.05483
B2 -0.00418 -0.02518 -0.00587
B3 0.00154 0.00506 -0.00118
B4 0.03200 -0.04044 0.06803
B5 0.01915 -0.02521 0.05713
Al1 -0.01398 -0.03627 0.05153
S1 -0.01820 -0.00713 0.00530
S2 -0.19418 0.07596 -0.02460
S3 0.02344 0.01274 -0.01747
S4 -0.04821 0.01654 0.02968
S5 -0.11299 0.05511 -0.02474
S6 -0.08054 0.01155 -0.02124
S7 0.01960 0.01330 -0.01268
S8 0.13981 0.06015 0.03404
Se1 0.01734 -0.02538 0.03347
Se2 -0.03821 0.02637 0.07149
Se3 -0.00949 -0.02157 -0.07075
Se4 0.15579 -0.01107 -0.04947
Se5 0.07925 0.03161 -0.01204
Se6 0.07843 -0.00168 -0.07198
Ag1 -0.02471 0.00495 -0.00701
Ag2 0.05553 -0.01347 -0.00247
Ag3 -0.03100 -0.04070 -0.00218
Ag4 0.00901 -0.00574 0.01525
Ag5 0.00730 -0.01418 -0.01004
Ag6 -0.02698 0.00829 -0.01401
Ag7 0.03259 0.00114 -0.00062
Ag8 -0.03326 -0.01155 0.02981
Ag9 -0.00107 0.01247 0.00253
Ag10 0.00941 -0.00988 0.00490

strain xx -1%
stress -1.2272 -0.4077 -0.5250 0.0080 -0.0372 0.0513
ε∞ 6.994161 7.364619 7.555459 -0.224497 0.371586 0.003056
B1 0.05380 0.05025 0.06343
B2 0.00443 0.02672 0.00841
B3 -0.00310 -0.00643 0.00354
B4 -0.03736 0.04656 -0.07884
B5 -0.01953 0.03021 -0.06540
Al1 0.01467 0.03926 -0.05770
S1 0.01783 0.00893 -0.00516
S2 0.20653 -0.08239 0.02770
S3 -0.02491 -0.01794 0.01506
S4 0.06236 -0.01871 -0.02630
S5 0.11977 -0.05976 0.02972
S6 0.08711 -0.01367 0.01817
S7 -0.02855 -0.01564 0.01141
S8 -0.14951 -0.07129 -0.03384
Se1 -0.02225 0.02890 -0.03515
Se2 0.03265 -0.03295 -0.07710
Se3 0.01260 0.02416 0.07209
Se4 -0.16527 0.01031 0.05596
Se5 -0.07938 -0.03345 0.01435
Se6 -0.08447 -0.00075 0.07892
Ag1 0.03265 -0.00490 0.00624
Ag2 -0.06694 0.01575 0.00199
Ag3 0.03495 0.04839 0.00253
Ag4 -0.00880 0.00638 -0.01918
Ag5 -0.00673 0.01454 0.00944
Ag6 0.02923 -0.01070 0.01636
Ag7 -0.03755 0.00223 0.00163
Ag8 0.03305 0.01284 -0.02974
Ag9 0.00181 -0.00900 -0.00265
Ag10 -0.00910 0.01215 -0.00589

strain yy +1%
stress 0.3869 1.5845 0.5084 -0.0445 0.0763 -0.0022
ε∞ 6.931295 7.300134 7.449792 -0.220214 0.372760 -0.004601
B1 0.00802 0.06397 -0.01558
B2 -0.00103 0.09715 -0.05561
B3 0.01135 0.11739 0.00281
B4 0.01871 -0.00613 -0.01904
B5 0.00600 0.03181 -0.02108
Al1 -0.01211 0.04883 -0.03338
S1 -0.02201 -0.16699 0.00189
S2 -0.04861 0.08350 0.05766
S3 0.01090 -0.05310 -0.04540
S4 0.01930 0.04918 0.03031
S5 0.01119 0.20454 0.05326
S6 -0.00956 -0.11962 -0.04578
S7 -0.00081 -0.25595 0.04291
S8 -0.01386 -0.13722 0.01387
Se1 -0.01698 -0.01640 0.01048
Se2 0.01701 -0.05229 0.04472
Se3 0.02376 -0.09831 0.00555
Se4 -0.00531 0.02522 0.03376
Se5 0.02951 -0.00100 0.02310
Se6 -0.02933 0.05443 -0.01382
Ag1 0.04426 0.00164 -0.00184
Ag2 -0.01287 0.02306 -0.00036
Ag3 0.00886 0.02787 -0.00205
Ag4 -0.00655 0.02486 -0.01786
Ag5 0.02119 0.00726 -0.00288
Ag6 -0.00809 0.01118 -0.00083
Ag7 -0.01645 0.02121 -0.00783
Ag8 -0.02004 -0.01559 -0.00926
Ag9 0.01278 -0.00699 0.00321
Ag10 -0.01924 0.03649 -0.03092

strain yy -1%
stress -0.4078 -1.7206 -0.5358 0.0493 -0.0811 0.0016
ε∞ 7.017390 7.335316 7.567232 -0.216190 0.382125 0.007135
B1 -0.00613 -0.08423 0.01724
B2 0.00300 -0.11971 0.06791
B3 -0.01762 -0.14319 0.00172
B4 -0.02189 0.00190 0.01701
B5 -0.00627 -0.04681 0.02597
Al1 0.01272 -0.06418 0.03627
S1 0.02564 0.19125 -0.00661
S2 0.05145 -0.07852 -0.05853
S3 -0.01499 0.06205 0.04112
S4 -0.01632 -0.05195 -0.02929
S5 -0.01166 -0.20989 -0.05731
S6 0.00880 0.14138 0.04327
S7 0.00045 0.28222 -0.04927
S8 0.01564 0.15289 -0.01523
Se1 0.01962 0.02398 -0.00786
Se2 -0.02300 0.06018 -0.04818
Se3 -0.02285 0.11132 -0.01283
Se4 0.00721 -0.02728 -0.03499
Se5 -0.03012 0.00769 -0.02420
Se6 0.03289 -0.06018 0.01395
Ag1 -0.05113 -0.00141 0.00059
Ag2 0.01589 -0.02698 0.00014
Ag3 -0.01089 -0.03208 0.00344
Ag4 0.00709 -0.02695 0.02191
Ag5 -0.02533 -0.01277 0.00076
Ag6 0.00924 -0.01459 0.00067
Ag7 0.02127 -0.02595 0.00851
Ag8 0.01973 0.01986 0.01126
Ag9 -0.01533 0.01025 -0.00442
Ag10 0.02288 -0.03831 0.03697

strain zz +1%
stress 0.4949 0.5073 1.5753 -0.0706 0.1272 -0.0030
ε∞ 6.942295 7.283339 7.500532 -0.222948 0.374489 0.007722
B1 0.04455 -0.03006 0.04419
B2 0.03029 -0.09766 0.07127
B3 -0.00153 -0.12633 0.01862
B4 -0.06769 0.05534 -0.16329
B5 -0.01501 -0.01733 -0.01487
Al1 0.06947 -0.04005 -0.01100
S1 0.00148 0.01213 0.17478
S2 0.02144 0.08035 0.18175
S3 -0.09940 0.04829 -0.25600
S4 0.03131 -0.06908 0.34278
S5 0.04741 0.08584 0.06262
S6 -0.05954 0.06741 -0.26654
S7 -0.02228 0.00482 -0.15853
S8 0.03234 -0.01337 -0.00405
Se1 0.02067 0.06819 0.03505
Se2 -0.05407 -0.01379 0.09007
Se3 -0.02213 -0.00841 -0.09963
Se4 0.08398 0.02190 -0.05269
Se5 0.00214 -0.01654 0.06802
Se6 0.01512 -0.02142 -0.06068
Ag1 0.00596 0.00280 0.00467
Ag2 0.00503 0.02011 -0.00917
Ag3 0.00625 -0.00373 0.01323
Ag4 -0.00953 0.00827 0.00156
Ag5 0.00884 -0.02534 0.01656
Ag6 -0.01384 0.00863 0.00636
Ag7 -0.03408 -0.01367 0.00601
Ag8 -0.03252 0.00687 -0.00337
Ag9 0.00299 0.01535 -0.01702
Ag10 0.00233 -0.00951 -0.02068

strain zz -1%
stress -0.5287 -0.5369 -1.6867 0.0774 -0.1339 0.0038
ε∞ 7.006013 7.350099 7.515932 -0.212586 0.380482 -0.005447
B1 -0.04875 0.03381 -0.05496
B2 -0.03434 0.11043 -0.08039
B3 -0.00087 0.14266 -0.01827
B4 0.07219 -0.06218 0.18293
B5 0.01732 0.02427 0.02234
Al1 -0.07783 0.04188 0.01174
S1 -0.00178 -0.01706 -0.18815
S2 -0.02507 -0.08769 -0.19746
S3 0.10911 -0.05845 0.27199
S4 -0.02981 0.07725 -0.36929
S5 -0.04987 -0.09189 -0.06622
S6 0.06356 -0.07619 0.28194
S7 0.02397 -0.01113 0.17511
S8 -0.03325 0.00993 0.01356
Se1 -0.02291 -0.07310 -0.03130
Se2 0.05401 0.01269 -0.09432
Se3 0.02720 0.00870 0.10271
Se4 -0.09184 -0.02343 0.05260
Se5 0.00037 0.02011 -0.07672
Se6 -0.01826 0.02327 0.05783
Ag1 -0.00571 -0.00352 -0.00579
Ag2 -0.00700 -0.02227 0.01007
Ag3 -0.00575 0.00511 -0.01620
Ag4 0.01125 -0.00857 0.00108
Ag5 -0.01094 0.02785 -0.02489
Ag6 0.01533 -0.00924 -0.00787
Ag7 0.04136 0.01703 -0.00378
Ag8 0.03514 -0.00907 0.00759
Ag9 -0.00282 -0.01370 0.02058
Ag10 -0.00403 0.01249 0.02354

strain yz +2%
stress -0.0243 -0.1221 -0.1761 1.0261 -0.0161 0.1711
ε∞ 6.980863 7.314589 7.494322 -0.201534 0.374443 0.011906
B1 0.03167 0.03322 -0.02766
B2 -0.09806 -0.14811 -0.19071
B3 -0.03482 0.00894 -0.27276
B4 -0.00398 -0.01399 0.08118
B5 -0.01509 -0.07938 -0.01789
Al1 0.08913 -0.05705 -0.07507
S1 0.00031 0.15842 -0.03415
S2 0.09180 0.16988 0.23851
S3 0.03874 -0.12946 0.11463
S4 -0.05613 0.04524 -0.14339
S5 0.11857 0.12225 0.25623
S6 0.03158 -0.19885 0.07597
S7 -0.04075 -0.05496 -0.06573
S8 0.02361 0.09952 -0.06121
Se1 -0.10199 0.03325 0.15405
Se2 -0.05132 0.14364 0.02332
Se3 -0.03130 0.01394 -0.01379
Se4 0.02117 0.03363 0.00780
Se5 -0.06738 0.01183 0.00046
Se6 -0.05302 -0.03525 -0.04104
Ag1 0.02749 0.01097 0.02189
Ag2 -0.00934 0.00412 0.00194
Ag3 -0.01091 -0.01731 -0.00441
Ag4 0.00902 -0.04239 0.02220
Ag5 0.01428 -0.01393 -0.06079
Ag6 0.03517 -0.00677 0.01155
Ag7 0.01519 -0.00521 -0.04707
Ag8 0.02068 -0.03005 0.02605
Ag9 0.00823 -0.00576 0.01015
Ag10 -0.00253 -0.05037 0.00973

strain yz -2%
stress 0.0041 0.0651 0.1192 -1.0268 0.0086 -0.1700
ε∞ 6.969187 7.324473 7.525202 -0.235222 0.381126 -0.009754
B1 -0.03072 -0.03341 0.02878
B2 0.10520 0.16402 0.20646
B3 0.03332 0.00402 0.26845
B4 0.00205 0.01647 -0.07771
B5 0.01501 0.08510 0.03036
Al1 -0.09680 0.06368 0.08555
S1 0.00199 -0.15919 0.02384
S2 -0.09391 -0.17753 -0.25134
S3 -0.03722 0.11782 -0.10809
S4 0.05664 -0.05200 0.13953
S5 -0.12695 -0.14174 -0.27015
S6 -0.03155 0.19408 -0.06666
S7 0.03989 0.05159 0.06399
S8 -0.02268 -0.09342 0.06255
Se1 0.10301 -0.03645 -0.16172
Se2 0.04977 -0.13656 -0.02685
Se3 0.03595 -0.00960 0.01284
Se4 -0.02062 -0.03372 -0.01060
Se5 0.07279 -0.01150 -0.01029
Se6 0.05036 0.03901 0.03786
Ag1 -0.02851 -0.01246 -0.01923
Ag2 0.00882 -0.00427 -0.00646
Ag3 0.01047 0.01279 0.00317
Ag4 -0.00616 0.03789 -0.02037
Ag5 -0.01829 0.01518 0.06309
Ag6 -0.03514 0.00859 -0.00909
Ag7 -0.01120 0.00519 0.04089
Ag8 -0.02012 0.02687 -0.01874
Ag9 -0.00780 0.00830 -0.00298
Ag10 0.00240 0.05127 -0.00708

strain xz +2%
stress 0.0485 0.1489 0.2261 -0.0109 0.8671 -0.0256
ε∞ 7.003823 7.328048 7.521112 -0.217857 0.384060 0.002716
B1 -0.12778 0.01490 0.09433
B2 0.00786 -0.10126 0.05359
B3 -0.04748 -0.04246 0.00389
B4 0.16781 -0.02571 -0.12272
B5 0.10807 -0.01672 -0.02783
Al1 0.09111 0.08613 0.11783
S1 0.06658 0.01937 -0.00748
S2 -0.02910 0.08084 -0.00339
S3 -0.05260 0.04207 -0.18931
S4 0.09082 -0.05146 0.06414
S5 -0.06424 0.08002 0.05580
S6 -0.02927 0.03732 -0.11506
S7 -0.07624 -0.00080 -0.06969
S8 0.09206 0.04773 0.09617
Se1 0.04754 -0.10663 0.02063
Se2 0.18362 -0.06299 -0.13142
Se3 -0.10885 -0.03469 -0.08478
Se4 -0.13198 0.02528 0.22601
Se5 -0.03277 -0.05727 0.04236
Se6 -0.17931 -0.05692 0.09708
Ag1 0.00411 0.01828 0.00543
Ag2 -0.00261 -0.01633 0.00678
Ag3 -0.00836 -0.00802 -0.00892
Ag4 0.05293 0.00344 -0.02003
Ag5 -0.00758 0.01186 0.02600
Ag6 -0.04410 0.01963 -0.00241
Ag7 -0.01070 0.02813 -0.08416
Ag8 0.02289 0.03789 -0.07320
Ag9 0.01299 0.02050 0.00732
Ag10 0.00456 0.00785 0.02303

strain xz -2%
stress -0.0982 -0.1657 -0.2957 0.0140 -0.8617 0.0291
ε∞ 6.949534 7.308053 7.498847 -0.218074 0.369801 -0.000234
B1 0.12227 -0.00796 -0.08045
B2 -0.00695 0.10882 -0.05476
B3 0.04803 0.04250 -0.00177
B4 -0.15854 0.02794 0.10675
B5 -0.10340 0.02377 0.01148
Al1 -0.10414 -0.08475 -0.12726
S1 -0.06477 -0.01959 0.00596
S2 0.03684 -0.08493 0.00586
S3 0.05128 -0.04876 0.19680
S4 -0.08901 0.05201 -0.06711
S5 0.06979 -0.08863 -0.05013
S6 0.02787 -0.03769 0.11270
S7 0.08028 -0.00152 0.07168
S8 -0.09833 -0.05255 -0.09854
Se1 -0.05381 0.10429 -0.02225
Se2 -0.17726 0.05607 0.12005
Se3 0.12095 0.03489 0.09869
Se4 0.11086 -0.02679 -0.21529
Se5 0.03323 0.05888 -0.04607
Se6 0.17285 0.05269 -0.07755
Ag1 -0.00377 -0.01786 -0.00561
Ag2 0.00171 0.01725 -0.00582
Ag3 0.00870 0.00926 0.00768
Ag4 -0.05287 -0.00279 0.01800
Ag5 0.00594 -0.01085 -0.02650
Ag6 0.04720 -0.01841 0.00622
Ag7 0.01454 -0.02505 0.08668
Ag8 -0.01901 -0.03627 0.06705
Ag9 -0.01237 -0.01934 -0.01065
Ag10 -0.00814 -0.00463 -0.02587

strain xy +2%
stress -0.1195 -0.0245 -0.0155 0.1706 -0.0305 0.6923
ε∞ 6.986946 7.300250 7.501130 -0.212786 0.385740 0.021550
B1 -0.07775 -0.01632 0.01817
B2 -0.05110 -0.03637 -0.07424
B3 -0.01242 0.08439 -0.05240
B4 -0.11368 0.07241 -0.02634
B5 -0.05940 0.03692 -0.00663
Al1 -0.05939 -0.03166 0.08046
S1 -0.00833 -0.07468 -0.00915
S2 0.21222 -0.11360 0.09391
S3 0.00239 0.02247 0.01530
S4 0.01002 0.02131 -0.01724
S5 0.17254 -0.01915 0.11465
S6 -0.02507 -0.03569 0.04417
S7 0.00666 -0.04487 -0.03512
S8 0.07936 0.06230 0.01675
Se1 -0.03804 -0.04956 -0.11510
Se2 0.10564 0.00705 -0.03487
Se3 -0.02369 0.00903 -0.03987
Se4 -0.04058 -0.00946 0.02769
Se5 0.06760 0.11286 -0.07440
Se6 0.01833 -0.01366 -0.03382
Ag1 0.00387 0.11968 0.03110
Ag2 -0.02284 -0.05610 -0.02350
Ag3 -0.10162 0.01873 -0.02434
Ag4 -0.01539 -0.01027 0.00536
Ag5 -0.00898 0.03270 0.02970
Ag6 0.01191 -0.00939 0.03243
Ag7 -0.02364 -0.04408 0.03025
Ag8 -0.00394 -0.01309 0.02197
Ag9 -0.00096 0.01473 0.01160
Ag10 -0.00375 -0.03667 -0.00649

strain xy -2%
stress 0.0783 -0.0170 -0.0018 -0.1706 0.0243 -0.6903
ε∞ 6.963990 7.335621 7.516292 -0.223771 0.369417 -0.019414
B1 0.08937 0.02026 -0.01110
B2 0.05228 0.04431 0.07859
B3 0.01219 -0.08494 0.05533
B4 0.09778 -0.06489 0.01754
B5 0.05275 -0.03450 0.00076
Al1 0.06397 0.03504 -0.08104
S1 0.00793 0.07385 0.00962
S2 -0.19441 0.11202 -0.08964
S3 -0.00547 -0.02838 -0.01988
S4 -0.00574 -0.02488 0.02034
S5 -0.16526 0.01482 -0.11159
S6 0.02775 0.03744 -0.04527
S7 -0.00899 0.04040 0.03331
S8 -0.08192 -0.07486 -0.02130
Se1 0.03763 0.05452 0.11680
Se2 -0.11470 -0.01064 0.02908
Se3 0.02813 -0.00906 0.03880
Se4 0.03956 0.00490 -0.02416
Se5 -0.07239 -0.10807 0.07556
Se6 -0.01790 0.00712 0.03466
Ag1 -0.00725 -0.11915 -0.03105
Ag2 0.02268 0.05528 0.02364
Ag3 0.10011 -0.01600 0.02328
Ag4 0.01583 0.01141 -0.00523
Ag5 0.00540 -0.03302 -0.03037
Ag6 -0.00982 0.01180 -0.03044
Ag7 0.02357 0.04286 -0.02936
Ag8 0.00440 0.01325 -0.02150
Ag9 0.00137 -0.01042 -0.01161
Ag10 0.00114 0.03952 0.00620
```

For the strain xx, ε∞ xx has the slope (6.954636 − 6.994161)/0.02 = -1.9763. The slope of the inverse is −ε∞⁻¹ (slope) ε∞⁻¹. Here and for the indices, ε∞ is the unstrained one of the permittivity's run, from a mesh of 4×4×3, whose xx, yy, zz, yz, xz and xy are 6.9648, 7.3057, 7.4941, -0.2188, 0.3788, 0.0028. With the light's pairs xx, yy, zz, yz, xz and xy as rows and the strains as columns, and averaged over the symmetry, p with the atoms held is:

```
 0.042   0.089   0.066  -0.006  -0.027  -0.011
 0.088   0.033   0.063   0.004  -0.009   0.016
 0.085   0.105   0.014   0.013  -0.009   0.007
-0.007   0.007   0.012  -0.014  -0.001  -0.003
-0.018  -0.001   0.001   0.003  -0.005  -0.008
 0.004   0.011  -0.014  -0.010  -0.002  -0.020
```

The strain's forces shift the atoms by the inverse of the force constants times those forces, and the Raman tensors turn the shifts into a further change of ε∞, 4π/V times their product. That adds:

```
 0.062   0.083   0.144  -0.025   0.017   0.003
 0.062   0.059   0.084   0.010  -0.021   0.007
 0.068   0.086   0.122   0.010  -0.012  -0.005
-0.012   0.022  -0.010   0.016  -0.012   0.015
-0.011  -0.013  -0.020   0.000  -0.001   0.002
-0.022  -0.005  -0.020   0.015  -0.010  -0.003
```

So the whole tensor is:

```
 0.105   0.172   0.209  -0.032  -0.010  -0.008
 0.151   0.092   0.147   0.013  -0.030   0.023
 0.153   0.191   0.136   0.023  -0.021   0.003
-0.019   0.029   0.002   0.001  -0.012   0.012
-0.028  -0.014  -0.018   0.003  -0.006  -0.007
-0.019   0.006  -0.033   0.006  -0.011  -0.023
```

The strain yy was repeated from a mesh of 5×5×4, which returned these values of ε∞ for its two senses:

```
6.929525 7.298589 7.448012 -0.220124 0.372795 -0.004605
7.015451 7.333577 7.565259 -0.216004 0.381957 0.007216
```

Its largest entry is p₁₃ = 0.209. The tests of the frequencies move the ions' part by up to 0.0007, and the Raman tensors' error by up to 0.0051. That repeat moves its column by up to 0.0002. In quadrature, and rounded up, that is ±0.006. The cutoff and the size of the strains weren't tested.

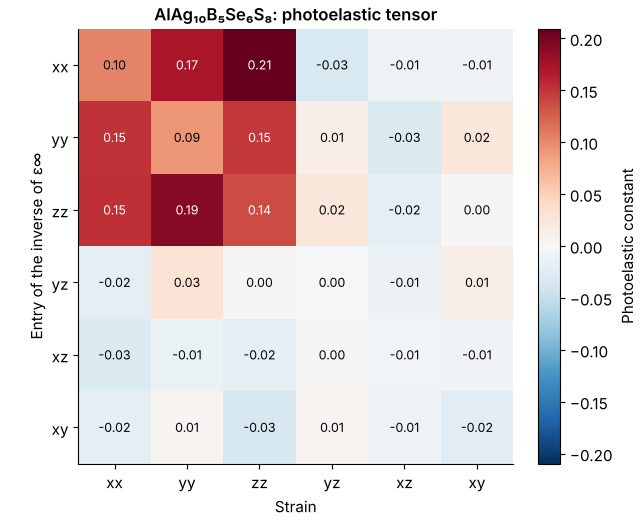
The photoelastic constants of ordering F1-1 (P1), with the atoms free: the change of each entry of the inverse of ε∞ for each strain.

The same stresses and forces give the elastic constants in GPa, with the atoms free:

```
62.1  32.7  33.3   3.3   2.6   1.7
32.7  90.0  34.9  -5.0   7.5  -0.5
33.3  34.9  64.9  -2.3  -1.0   1.2
 3.3  -5.0  -2.3  20.6   1.6   5.8
 2.6   7.5  -1.0   1.6  14.3  -0.1
 1.7  -0.5   1.2   5.8  -0.1  17.8
```

Their inverse gives the strains for a pressure of 1 GPa as -0.9346, -0.5034, -0.7936, -0.1410, 0.3946, 0.1767%. Through p, ε∞ then changes by 0.16856, 0.16759 and 0.19963 along x, y and z, and over 2n that is 0.03194, 0.03100 and 0.03646 in the index for each GPa.

Sound bends light in proportion to n⁶p²/ρv³. The density ρ is 5313 kg/m³, and the speed v of a compression along each axis, taken as √(C/ρ) with that axis's own constant, is 3418, 4116 and 3495 m/s. With the light's polarisation as rows and the sound's direction as columns, the figures in 10⁻¹⁵ s³/kg are:

```
17.42  26.87  65.38
41.80   8.88  37.38
46.68  41.38  34.47
```

That leaves out the coupling to shear waves along an axis of low symmetry.

The error bars are numerical, and rounded up. They leave out the functional's own error, which is usually the larger, and all effects of temperature.

These are this log's own runs. The modes and the unstrained crystal's tensors are from those of the earlier logs, whose wall times name their builds.

```
Our DFT code, r²SCAN+rVV10, the stress and forces of a strained cell: 30 atoms (P1 at rest), 5×5×4 k-points, 500 eV, 26 s (median of 12 runs) on one NVIDIA H100 GPU
Our DFT code, r²SCAN, ε∞ of a strained cell: 30 atoms (P1 at rest), 4×4×3 k-points, 500 eV, 6.6 min (median of 12 runs) on one NVIDIA H100 GPU; the unmoved cell's ε∞ took 12 s, but in a newer build
Our DFT code, r²SCAN, ε∞ of a strained cell, from a finer mesh: 30 atoms (P1 at rest), 5×5×4 k-points, 500 eV, 10.0 min (median of 2 runs) on one NVIDIA H100 GPU
```
